# Inelastic neutron scattering: Mg5Sn4O2F14, polymorph F1

The nominal charges in Mg5Sn4O2F14 are Mg +2, Sn +2, O -2 and F -1.

The phonons here are calculated in the learned interatomic potential that was used for the structure search.

A neutron that creates a phonon loses that phonon's energy, so the scattering at each momentum transfer Q maps the spectrum. For one mode of angular frequency ω and eigenvector e, the strength is |Σ b·exp(−Q·U·Q/2)·(Q·e)/√m|²·(n + 1)·ħ/(2ω). Σ runs over the primitive cell's N atoms, b is the natural element's coherent scattering length in pymatgen's table, U the atom's mean square displacement, m its mass and n the mode's occupation. The dynamical matrix is taken at Q with the atoms' positions in its phases, so e already holds the phase factor through which the atoms interfere. S(Q, E) is the sum of the strengths in an energy bin, averaged over the directions of Q, and divided by N and by the bin's width. Modes under 0.1 THz are left out.

Polymorph F1 is an ensemble of orderings. This covers ordering F1-1 (P1, 50 atoms) and ordering F1-4 (P1, 50 atoms), which stand for 87% and 13% of its weight at 300 K, each for itself and for any uncalculated orderings that are assigned to it.

## Ordering F1-1

The phonons are the learned potential's, from a supercell of 3100 atoms. In each of 40 shells of Q, 0.25 1/Å thick, 100 vectors were drawn at random. The table gives S(Q, E) in thousandths of fm² per meV and atom, averaged over ranges of Q in 1/Å. Empty rows are skipped. Below the optical modes the scattering comes from few of the vectors, and is the least sure. Warming fills the low modes, but its thermal factor also weakens every one-phonon line, so the warm spectrum can lie under the cold one at high energies.

| Energy (meV) | 20 K, Q 0 to 2 | 20 K, Q 2 to 4 | 20 K, Q 4 to 6 | 20 K, Q 6 to 8 | 20 K, Q 8 to 10 | 300 K, Q 2 to 10 |
| --- | --- | --- | --- | --- | --- | --- |
| 0.0 to 2.0 | 0.1 | 1.8 | 4.9 | 28.1 | 20.0 | 96.0 |
| 2.0 to 4.1 | 0.7 | 6.5 | 14.8 | 43.5 | 53.1 | 133.4 |
| 4.1 to 6.1 | 1.4 | 16.4 | 35.9 | 86.5 | 119.6 | 194.7 |
| 6.1 to 8.1 | 3.1 | 34.3 | 77.1 | 159.3 | 226.2 | 293.0 |
| 8.1 to 10.2 | 2.6 | 26.0 | 62.4 | 127.2 | 172.2 | 185.7 |
| 10.2 to 12.2 | 2.4 | 26.9 | 66.2 | 124.8 | 172.5 | 162.7 |
| 12.2 to 14.2 | 2.4 | 27.9 | 66.9 | 130.2 | 171.6 | 146.6 |
| 14.2 to 16.3 | 2.4 | 25.7 | 63.0 | 119.4 | 160.4 | 123.7 |
| 16.3 to 18.3 | 2.4 | 29.1 | 71.9 | 136.9 | 179.9 | 128.2 |
| 18.3 to 20.3 | 2.5 | 29.8 | 68.3 | 130.9 | 182.3 | 116.2 |
| 20.3 to 22.4 | 2.3 | 26.4 | 64.0 | 113.0 | 157.3 | 98.7 |
| 22.4 to 24.4 | 2.4 | 24.0 | 55.6 | 106.4 | 138.1 | 84.7 |
| 24.4 to 26.4 | 1.9 | 18.0 | 41.4 | 81.6 | 102.1 | 61.4 |
| 26.4 to 28.5 | 2.3 | 19.3 | 46.0 | 85.3 | 112.5 | 63.4 |
| 28.5 to 30.5 | 2.2 | 16.8 | 41.0 | 76.5 | 105.3 | 56.7 |
| 30.5 to 32.5 | 2.0 | 16.2 | 38.1 | 71.7 | 101.8 | 53.5 |
| 32.5 to 34.6 | 1.9 | 14.7 | 35.2 | 65.4 | 93.9 | 48.6 |
| 34.6 to 36.6 | 1.4 | 11.2 | 27.2 | 51.8 | 72.0 | 36.8 |
| 36.6 to 38.6 | 1.6 | 11.5 | 27.3 | 47.9 | 71.3 | 34.9 |
| 38.6 to 40.7 | 1.7 | 12.6 | 31.7 | 58.1 | 85.7 | 42.1 |
| 40.7 to 42.7 | 1.0 | 8.5 | 20.6 | 38.1 | 54.8 | 27.1 |
| 42.7 to 44.7 | 0.9 | 6.5 | 16.2 | 29.9 | 44.8 | 21.2 |
| 44.7 to 46.8 | 1.4 | 7.8 | 22.1 | 38.5 | 58.0 | 27.1 |
| 46.8 to 48.8 | 1.4 | 7.3 | 19.8 | 33.8 | 53.4 | 24.3 |
| 48.8 to 50.8 | 1.0 | 5.9 | 16.0 | 26.1 | 44.8 | 19.2 |
| 50.8 to 52.9 | 1.4 | 7.9 | 21.0 | 35.6 | 55.5 | 24.5 |
| 52.9 to 54.9 | 1.6 | 8.8 | 24.9 | 38.5 | 65.5 | 27.2 |
| 54.9 to 56.9 | 1.8 | 8.6 | 25.2 | 38.5 | 63.4 | 26.3 |
| 56.9 to 59.0 | 1.6 | 6.8 | 19.9 | 30.1 | 50.5 | 20.1 |
| 59.0 to 61.0 | 1.4 | 5.5 | 16.0 | 25.9 | 42.2 | 16.9 |
| 61.0 to 63.0 | 1.2 | 5.0 | 14.6 | 23.8 | 36.2 | 14.9 |
| 63.0 to 65.1 | 1.3 | 4.6 | 13.9 | 22.2 | 34.5 | 14.1 |
| 65.1 to 67.1 | 0.7 | 2.9 | 8.3 | 13.1 | 21.0 | 8.5 |
| 67.1 to 69.1 | 0.7 | 2.8 | 8.1 | 13.0 | 20.6 | 8.2 |
| 69.1 to 71.2 | 0.7 | 2.9 | 8.4 | 13.7 | 20.7 | 8.4 |
| 71.2 to 73.2 | 0.5 | 2.0 | 5.6 | 8.6 | 15.4 | 5.7 |
| 73.2 to 75.2 | 0.4 | 1.6 | 4.6 | 7.4 | 11.7 | 4.5 |
| 75.2 to 77.3 | 0.2 | 0.8 | 2.4 | 3.7 | 5.4 | 2.2 |
| 77.3 to 79.3 | 0.0 | 0.0 | 0.1 | 0.5 | 0.5 | 0.2 |

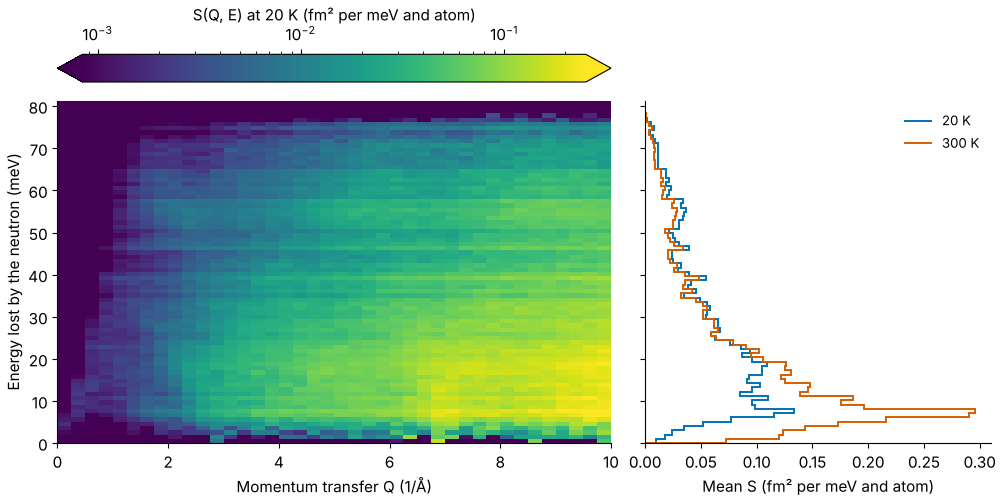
The coherent one-phonon scattering by a powder of ordering F1-1 at 20 K (left, on a logarithmic scale), and its mean over Q from 2 to 10 1/Å at two temperatures (right). The speckle comes from sampling 100 vectors in each shell of Q.

These are the peaks of the mean spectrum at 20 K. A peak is a bin, 1.02 meV wide, that stands over three combined standard errors above the dip between it and any higher one. The search starts after the first bin that lies wholly above 0.1 THz, and at most the ten highest are listed.

| Energy (meV) | THz | S (fm² per meV and atom) | Standard error of S over ten batches of directions |
| --- | --- | --- | --- |
| 7.6 | 1.84 | 0.1332 | ±0.0020 |
| 10.7 | 2.58 | 0.1098 | ±0.0022 |
| 13.7 | 3.32 | 0.1026 | ±0.0017 |
| 18.8 | 4.55 | 0.1095 | ±0.0010 |
| 21.9 | 5.29 | 0.0937 | ±0.0011 |
| 26.9 | 6.51 | 0.0666 | ±0.0008 |
| 32.0 | 7.74 | 0.0585 | ±0.0007 |
| 36.1 | 8.73 | 0.0459 | ±0.0010 |
| 39.1 | 9.47 | 0.0544 | ±0.0004 |
| 46.3 | 11.19 | 0.0395 | ±0.0006 |

## Ordering F1-4

The phonons are the learned potential's, from a supercell of 3100 atoms. In each of 40 shells of Q, 0.25 1/Å thick, 100 vectors were drawn at random. The table gives S(Q, E) in thousandths of fm² per meV and atom, averaged over ranges of Q in 1/Å. Empty rows are skipped. Below the optical modes the scattering comes from few of the vectors, and is the least sure. Warming fills the low modes, but its thermal factor also weakens every one-phonon line, so the warm spectrum can lie under the cold one at high energies.

| Energy (meV) | 20 K, Q 0 to 2 | 20 K, Q 2 to 4 | 20 K, Q 4 to 6 | 20 K, Q 6 to 8 | 20 K, Q 8 to 10 | 300 K, Q 2 to 10 |
| --- | --- | --- | --- | --- | --- | --- |
| 0.0 to 2.2 | 0.3 | 1.7 | 6.9 | 37.4 | 33.0 | 125.7 |
| 2.2 to 4.4 | 1.0 | 12.1 | 27.0 | 60.3 | 77.5 | 172.2 |
| 4.4 to 6.5 | 2.3 | 28.6 | 63.7 | 133.4 | 178.8 | 276.5 |
| 6.5 to 8.7 | 2.4 | 29.7 | 65.3 | 141.0 | 192.1 | 236.2 |
| 8.7 to 10.9 | 2.6 | 28.0 | 66.9 | 133.9 | 176.4 | 175.6 |
| 10.9 to 13.1 | 1.8 | 20.6 | 50.6 | 94.6 | 133.2 | 116.7 |
| 13.1 to 15.3 | 2.0 | 24.1 | 59.1 | 112.3 | 146.0 | 121.5 |
| 15.3 to 17.4 | 2.2 | 27.8 | 66.1 | 127.3 | 171.1 | 125.6 |
| 17.4 to 19.6 | 2.2 | 27.9 | 66.9 | 127.7 | 172.9 | 117.1 |
| 19.6 to 21.8 | 2.4 | 26.8 | 65.2 | 119.7 | 156.5 | 99.0 |
| 21.8 to 24.0 | 2.3 | 24.0 | 55.5 | 107.9 | 142.8 | 85.5 |
| 24.0 to 26.2 | 2.1 | 18.7 | 45.8 | 87.7 | 116.7 | 66.9 |
| 26.2 to 28.3 | 2.2 | 19.2 | 46.5 | 87.2 | 118.7 | 65.3 |
| 28.3 to 30.5 | 2.1 | 16.5 | 40.0 | 76.8 | 100.3 | 55.3 |
| 30.5 to 32.7 | 2.3 | 18.1 | 43.3 | 79.7 | 114.0 | 59.2 |
| 32.7 to 34.9 | 1.9 | 14.3 | 34.4 | 64.7 | 89.7 | 46.5 |
| 34.9 to 37.1 | 1.5 | 11.9 | 27.7 | 51.7 | 73.7 | 36.4 |
| 37.1 to 39.2 | 2.0 | 13.4 | 32.2 | 60.5 | 86.2 | 42.5 |
| 39.2 to 41.4 | 1.4 | 10.7 | 27.7 | 48.0 | 69.4 | 34.6 |
| 41.4 to 43.6 | 1.1 | 7.9 | 19.6 | 35.7 | 54.1 | 25.5 |
| 43.6 to 45.8 | 1.1 | 7.1 | 19.5 | 34.6 | 50.7 | 23.5 |
| 45.8 to 48.0 | 1.6 | 9.0 | 24.9 | 41.5 | 64.7 | 29.1 |
| 48.0 to 50.1 | 1.3 | 7.5 | 19.2 | 33.1 | 52.4 | 23.0 |
| 50.1 to 52.3 | 1.2 | 7.0 | 18.8 | 32.4 | 52.0 | 22.4 |
| 52.3 to 54.5 | 1.4 | 7.7 | 20.9 | 31.7 | 53.0 | 22.9 |
| 54.5 to 56.7 | 2.0 | 8.7 | 25.9 | 39.2 | 64.6 | 26.0 |
| 56.7 to 58.9 | 1.5 | 6.2 | 18.2 | 27.0 | 47.2 | 19.2 |
| 58.9 to 61.0 | 1.1 | 4.3 | 13.0 | 21.1 | 33.3 | 13.8 |
| 61.0 to 63.2 | 1.1 | 4.4 | 12.1 | 19.8 | 34.5 | 13.4 |
| 63.2 to 65.4 | 0.8 | 3.4 | 9.5 | 14.8 | 23.2 | 9.6 |
| 65.4 to 67.6 | 0.9 | 3.6 | 10.6 | 16.4 | 26.6 | 10.5 |
| 67.6 to 69.8 | 0.8 | 3.4 | 9.9 | 14.2 | 25.4 | 9.8 |
| 69.8 to 71.9 | 0.4 | 2.0 | 5.4 | 8.8 | 13.6 | 5.2 |
| 71.9 to 74.1 | 0.5 | 2.0 | 5.8 | 9.3 | 15.6 | 5.9 |
| 74.1 to 76.3 | 0.4 | 1.6 | 4.7 | 7.6 | 12.0 | 4.5 |
| 76.3 to 78.5 | 0.0 | 0.1 | 0.3 | 0.8 | 1.3 | 0.4 |
| 78.5 to 80.6 | 0.1 | 0.6 | 1.3 | 3.1 | 3.5 | 1.7 |
| 80.6 to 82.8 | 0.1 | 0.6 | 1.8 | 2.8 | 5.4 | 2.1 |
| 82.8 to 85.0 | 0.0 | 0.1 | 0.3 | 0.8 | 1.0 | 0.4 |

These are the peaks of the mean spectrum at 20 K. A peak is a bin, 1.09 meV wide, that stands over three combined standard errors above the dip between it and any higher one. The search starts after the first bin that lies wholly above 0.1 THz, and at most the ten highest are listed.

| Energy (meV) | THz | S (fm² per meV and atom) | Standard error of S over ten batches of directions |
| --- | --- | --- | --- |
| 7.1 | 1.71 | 0.1091 | ±0.0014 |
| 16.9 | 4.08 | 0.1013 | ±0.0022 |
| 27.8 | 6.72 | 0.0688 | ±0.0011 |
| 31.1 | 7.51 | 0.0690 | ±0.0008 |
| 37.6 | 9.09 | 0.0511 | ±0.0008 |
| 40.9 | 9.88 | 0.0406 | ±0.0003 |
| 46.3 | 11.20 | 0.0400 | ±0.0006 |
| 52.9 | 12.78 | 0.0320 | ±0.0003 |
| 55.0 | 13.31 | 0.0365 | ±0.0003 |
| 60.5 | 14.63 | 0.0202 | ±0.0004 |

## Limits

As a test, six supercells were drawn from the harmonic phonons' own distribution of displacements, with zero-point motion. This is the rms force that the harmonic constants miss in them, as a share of the whole, at the first of 100, 300 and 600 K where it passes 40%. The test's supercell is smaller than the phonons', and has harmonic constants of its own. A large share need not shift an element's mean frequency much.

| T (K) | All atoms of ordering F1-4 | O | F | Mg | Sn |
| --- | --- | --- | --- | --- | --- |
| 600 | 40% | 31% | 42% | 43% | 36% |

The bars cover the sampling alone. Incoherent scattering, absorption, scattering by several phonons and the modes' widths are left out, as is which Q and E an instrument can reach. In ordering F1-4 40% of the rms force at 600 K isn't harmonic, so its values at that temperature and above are rough. No separate long-range electric term is added to the phonons, so the splitting of longitudinal from transverse optical modes is missing at Γ and rough near it.
